# Inelastic neutron scattering: Cs3K4Hg9Au2Cl27, polymorph F1

The nominal charges in Cs3K4Hg9Au2Cl27 are Cs +1, K +1, Hg +2, Au +1 and Cl -1.

The phonons here are calculated in the learned interatomic potential that was used for the structure search.

A neutron that creates a phonon loses that phonon's energy, so the scattering at each momentum transfer Q maps the spectrum. For one mode of angular frequency ω and eigenvector e, the strength is |Σ b·exp(−Q·U·Q/2)·(Q·e)/√m|²·(n + 1)·ħ/(2ω). Σ runs over the primitive cell's N atoms, b is the natural element's coherent scattering length in pymatgen's table, U the atom's mean square displacement, m its mass and n the mode's occupation. The dynamical matrix is taken at Q with the atoms' positions in its phases, so e already holds the phase factor through which the atoms interfere. S(Q, E) is the sum of the strengths in an energy bin, averaged over the directions of Q, and divided by N and by the bin's width. Modes under 0.1 THz are left out.

Polymorph F1 is an ensemble of orderings. This covers ordering F1-1 (P1, 45 atoms) and ordering F1-4 (P1, 45 atoms), which stand for 89% and 10% of its weight at 300 K, each for itself and for any uncalculated orderings that are assigned to it. The structure F1-2 wasn't calculated here. Its share is assigned to F1-1, which has nearly the same energy and volume in DFT.

## Ordering F1-1

The phonons are the learned potential's, from a supercell of 1485 atoms. In each of 40 shells of Q, 0.25 1/Å thick, 100 vectors were drawn at random. The table gives S(Q, E) in thousandths of fm² per meV and atom, averaged over ranges of Q in 1/Å. Empty rows are skipped. Below the optical modes the scattering comes from few of the vectors, and is the least sure. Warming fills the low modes, but its thermal factor also weakens every one-phonon line, so the warm spectrum can lie under the cold one at high energies.

| Energy (meV) | 20 K, Q 0 to 2 | 20 K, Q 2 to 4 | 20 K, Q 4 to 6 | 20 K, Q 6 to 8 | 20 K, Q 8 to 10 | 300 K, Q 2 to 10 |
| --- | --- | --- | --- | --- | --- | --- |
| 0.0 to 1.3 | 8.1 | 166.8 | 336.4 | 626.2 | 577.8 | 1140.1 |
| 1.3 to 2.5 | 54.8 | 489.7 | 1110.7 | 1918.1 | 2821.4 | 2386.6 |
| 2.5 to 3.8 | 43.3 | 397.8 | 905.9 | 1575.1 | 2270.0 | 1727.8 |
| 3.8 to 5.0 | 36.4 | 343.1 | 801.5 | 1367.6 | 1994.0 | 1319.4 |
| 5.0 to 6.3 | 27.7 | 247.6 | 572.5 | 1007.0 | 1428.7 | 813.1 |
| 6.3 to 7.5 | 23.6 | 191.0 | 437.2 | 753.4 | 1026.8 | 473.3 |
| 7.5 to 8.8 | 16.8 | 128.1 | 328.6 | 525.8 | 708.2 | 291.5 |
| 8.8 to 10.0 | 16.1 | 119.1 | 287.3 | 481.1 | 633.9 | 243.5 |
| 10.0 to 11.3 | 18.2 | 139.6 | 323.8 | 540.6 | 735.4 | 258.7 |
| 11.3 to 12.6 | 16.1 | 111.8 | 263.2 | 441.2 | 605.0 | 209.1 |
| 12.6 to 13.8 | 16.1 | 112.5 | 284.6 | 458.3 | 633.6 | 195.9 |
| 13.8 to 15.1 | 16.6 | 112.3 | 277.7 | 458.1 | 629.0 | 182.9 |
| 15.1 to 16.3 | 13.6 | 94.7 | 231.2 | 396.3 | 546.3 | 149.7 |
| 16.3 to 17.6 | 17.3 | 103.4 | 258.9 | 444.3 | 599.5 | 156.7 |
| 17.6 to 18.8 | 10.9 | 66.1 | 160.5 | 283.1 | 381.4 | 106.0 |
| 18.8 to 20.1 | 10.3 | 59.1 | 146.2 | 257.5 | 359.0 | 95.3 |
| 20.1 to 21.3 | 5.8 | 37.9 | 90.1 | 157.2 | 206.6 | 58.7 |
| 21.3 to 22.6 | 4.7 | 25.7 | 65.7 | 109.5 | 158.7 | 38.8 |
| 33.9 to 35.1 | 1.2 | 8.1 | 19.6 | 34.6 | 51.2 | 10.3 |
| 35.1 to 36.4 | 0.8 | 5.7 | 13.5 | 23.2 | 36.3 | 6.3 |
| 36.4 to 37.7 | 3.4 | 23.4 | 55.8 | 100.3 | 148.8 | 26.0 |
| 37.7 to 38.9 | 0.2 | 1.8 | 4.3 | 6.6 | 12.3 | 2.2 |
| 38.9 to 40.2 | 3.1 | 21.7 | 54.3 | 88.6 | 120.6 | 15.2 |
| 40.2 to 41.4 | 4.1 | 24.9 | 62.8 | 111.6 | 152.3 | 22.9 |
| 41.4 to 42.7 | 1.5 | 5.7 | 18.5 | 32.4 | 39.4 | 5.9 |
| 42.7 to 43.9 | 4.7 | 18.1 | 57.9 | 102.2 | 137.3 | 19.9 |
| 43.9 to 45.2 | 0.6 | 2.5 | 7.8 | 11.3 | 15.8 | 3.1 |
| 45.2 to 46.4 | 1.1 | 4.4 | 14.2 | 22.8 | 32.5 | 4.8 |
| 46.4 to 47.7 | 2.0 | 7.9 | 27.4 | 45.9 | 56.9 | 8.2 |
| 47.7 to 48.9 | 1.2 | 4.1 | 13.9 | 21.4 | 28.5 | 3.8 |

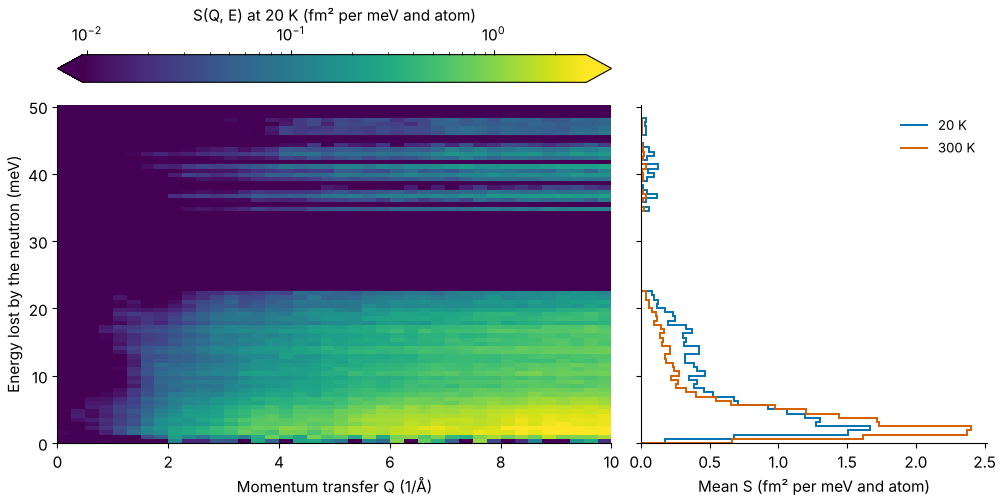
The coherent one-phonon scattering by a powder of ordering F1-1 at 20 K (left, on a logarithmic scale), and its mean over Q from 2 to 10 1/Å at two temperatures (right). The speckle comes from sampling 100 vectors in each shell of Q.

These are the peaks of the mean spectrum at 20 K. A peak is a bin, 0.63 meV wide, that stands over three combined standard errors above the dip between it and any higher one. The search starts after the first bin that lies wholly above 0.1 THz, and at most the ten highest are listed.

| Energy (meV) | THz | S (fm² per meV and atom) | Standard error of S over ten batches of directions |
| --- | --- | --- | --- |
| 2.2 | 0.53 | 1.6659 | ±0.0176 |
| 9.1 | 2.20 | 0.4079 | ±0.0053 |
| 10.4 | 2.50 | 0.4632 | ±0.0064 |
| 14.1 | 3.41 | 0.4236 | ±0.0028 |
| 16.6 | 4.02 | 0.3736 | ±0.0040 |
| 18.5 | 4.48 | 0.2455 | ±0.0036 |
| 36.7 | 8.88 | 0.1167 | ±0.0035 |
| 39.8 | 9.64 | 0.0960 | ±0.0021 |
| 41.1 | 9.94 | 0.1258 | ±0.0038 |
| 43.0 | 10.39 | 0.0980 | ±0.0028 |

## Ordering F1-4

The phonons are the learned potential's, from a supercell of 1485 atoms. In each of 40 shells of Q, 0.25 1/Å thick, 100 vectors were drawn at random. The table gives S(Q, E) in thousandths of fm² per meV and atom, averaged over ranges of Q in 1/Å. Empty rows are skipped. Below the optical modes the scattering comes from few of the vectors, and is the least sure. Warming fills the low modes, but its thermal factor also weakens every one-phonon line, so the warm spectrum can lie under the cold one at high energies.

| Energy (meV) | 20 K, Q 0 to 2 | 20 K, Q 2 to 4 | 20 K, Q 4 to 6 | 20 K, Q 6 to 8 | 20 K, Q 8 to 10 | 300 K, Q 2 to 10 |
| --- | --- | --- | --- | --- | --- | --- |
| 0.0 to 1.2 | 3.4 | 142.4 | 298.5 | 422.7 | 520.1 | 973.3 |
| 1.2 to 2.5 | 67.3 | 553.7 | 1258.5 | 2205.1 | 3100.7 | 2556.7 |
| 2.5 to 3.7 | 44.6 | 422.0 | 975.5 | 1658.4 | 2380.5 | 1800.2 |
| 3.7 to 5.0 | 34.1 | 321.7 | 738.4 | 1255.4 | 1878.6 | 1226.9 |
| 5.0 to 6.2 | 29.9 | 269.8 | 612.3 | 1081.5 | 1493.2 | 865.6 |
| 6.2 to 7.5 | 19.8 | 164.2 | 374.3 | 631.3 | 858.3 | 408.6 |
| 7.5 to 8.7 | 18.8 | 139.9 | 344.8 | 575.1 | 729.0 | 295.2 |
| 8.7 to 10.0 | 18.3 | 137.1 | 333.2 | 545.6 | 738.6 | 280.0 |
| 10.0 to 11.2 | 17.4 | 126.5 | 297.3 | 493.2 | 637.7 | 234.5 |
| 11.2 to 12.5 | 15.7 | 110.8 | 268.0 | 445.2 | 617.1 | 205.7 |
| 12.5 to 13.7 | 15.8 | 113.2 | 276.3 | 446.2 | 601.9 | 182.5 |
| 13.7 to 15.0 | 16.9 | 112.2 | 280.4 | 464.7 | 627.2 | 186.3 |
| 15.0 to 16.2 | 12.5 | 85.5 | 214.7 | 361.0 | 505.2 | 138.7 |
| 16.2 to 17.5 | 16.9 | 102.6 | 256.4 | 434.0 | 597.0 | 154.0 |
| 17.5 to 18.7 | 13.6 | 82.4 | 197.8 | 355.0 | 488.6 | 127.2 |
| 18.7 to 20.0 | 7.8 | 46.3 | 114.0 | 199.8 | 271.0 | 73.1 |
| 20.0 to 21.2 | 8.1 | 50.0 | 120.2 | 209.0 | 303.9 | 81.8 |
| 21.2 to 22.5 | 4.3 | 24.5 | 61.7 | 99.3 | 136.5 | 31.7 |
| 22.5 to 23.7 | 0.1 | 0.3 | 1.0 | 1.3 | 2.1 | 0.4 |
| 34.9 to 36.2 | 2.2 | 14.8 | 37.3 | 63.4 | 95.8 | 18.1 |
| 36.2 to 37.4 | 2.4 | 16.8 | 38.0 | 69.4 | 104.8 | 17.1 |
| 37.4 to 38.7 | 1.1 | 7.3 | 17.7 | 29.5 | 45.6 | 8.1 |
| 38.7 to 39.9 | 2.8 | 20.9 | 49.4 | 83.1 | 112.2 | 14.5 |
| 39.9 to 41.2 | 3.2 | 21.0 | 51.3 | 88.8 | 121.4 | 16.1 |
| 41.2 to 42.4 | 2.1 | 7.9 | 24.6 | 43.2 | 57.7 | 10.5 |
| 42.4 to 43.7 | 4.8 | 18.8 | 60.0 | 106.1 | 137.3 | 18.6 |
| 43.7 to 44.9 | 1.1 | 4.6 | 14.9 | 24.9 | 34.2 | 6.1 |
| 44.9 to 46.2 | 0.9 | 3.2 | 11.3 | 15.4 | 24.5 | 3.4 |
| 46.2 to 47.4 | 2.3 | 9.4 | 32.0 | 54.2 | 66.7 | 10.2 |
| 47.4 to 48.7 | 1.1 | 4.0 | 14.0 | 21.7 | 29.3 | 4.0 |

These are the peaks of the mean spectrum at 20 K. A peak is a bin, 0.62 meV wide, that stands over three combined standard errors above the dip between it and any higher one. The search starts after the first bin that lies wholly above 0.1 THz, and at most the ten highest are listed.

| Energy (meV) | THz | S (fm² per meV and atom) | Standard error of S over ten batches of directions |
| --- | --- | --- | --- |
| 1.6 | 0.38 | 2.0064 | ±0.0547 |
| 9.0 | 2.19 | 0.4632 | ±0.0064 |
| 13.4 | 3.24 | 0.3945 | ±0.0052 |
| 16.5 | 4.00 | 0.3610 | ±0.0039 |
| 20.9 | 5.05 | 0.2195 | ±0.0048 |
| 22.1 | 5.36 | 0.0938 | ±0.0023 |
| 35.9 | 8.67 | 0.0762 | ±0.0029 |
| 38.4 | 9.28 | 0.0501 | ±0.0020 |
| 39.6 | 9.58 | 0.1328 | ±0.0031 |
| 42.7 | 10.33 | 0.0820 | ±0.0027 |

## Limits

As a test, six supercells were drawn from the harmonic phonons' own distribution of displacements, with zero-point motion. This is the rms force that the harmonic constants miss in them, as a share of the whole, at the first of 100, 300 and 600 K where it passes 40%. The test's supercell is smaller than the phonons', and has harmonic constants of its own. A large share need not shift an element's mean frequency much.

| T (K) | All atoms of ordering F1-1 | Cl | K | Cs | Au | Hg |
| --- | --- | --- | --- | --- | --- | --- |
| 300 | 52% | 53% | 47% | 47% | 34% | 55% |

| T (K) | All atoms of ordering F1-4 | Cl | K | Cs | Au | Hg |
| --- | --- | --- | --- | --- | --- | --- |
| 300 | 52% | 53% | 53% | 61% | 32% | 54% |

The bars cover the sampling alone. Incoherent scattering, absorption, scattering by several phonons and the modes' widths are left out, as is which Q and E an instrument can reach. In ordering F1-1 52% of the rms force at 300 K isn't harmonic, so its values at that temperature and above are rough. In ordering F1-4 52% of the rms force at 300 K isn't harmonic, so its values at that temperature and above are rough. No separate long-range electric term is added to the phonons, so the splitting of longitudinal from transverse optical modes is missing at Γ and rough near it. Neutrons are strongly absorbed by natural Hg, and that absorption is left out.
